# Inelastic neutron scattering: Rb3Sb5Br28, polymorph S1

The nominal charges in Rb3Sb5Br28 are Rb +1, Sb +5 and Br -1.

The phonons here are calculated in the learned interatomic potential that was used for the structure search.

A neutron that creates a phonon loses that phonon's energy, so the scattering at each momentum transfer Q maps the spectrum. For one mode of angular frequency ω and eigenvector e, the strength is |Σ b·exp(−Q·U·Q/2)·(Q·e)/√m|²·(n + 1)·ħ/(2ω). Σ runs over the primitive cell's N atoms, b is the natural element's coherent scattering length in pymatgen's table, U the atom's mean square displacement, m its mass and n the mode's occupation. The dynamical matrix is taken at Q with the atoms' positions in its phases, so e already holds the phase factor through which the atoms interfere. S(Q, E) is the sum of the strengths in an energy bin, averaged over the directions of Q, and divided by N and by the bin's width. Modes under 0.1 THz are left out.

## Polymorph S1

The phonons are the learned potential's, from a supercell of 1296 atoms. In each of 40 shells of Q, 0.25 1/Å thick, 100 vectors were drawn at random. The table gives S(Q, E) in thousandths of fm² per meV and atom, averaged over ranges of Q in 1/Å. Empty rows are skipped. Below the optical modes the scattering comes from few of the vectors, and is the least sure. Warming fills the low modes, but its thermal factor also weakens every one-phonon line, so the warm spectrum can lie under the cold one at high energies.

| Energy (meV) | 20 K, Q 0 to 2 | 20 K, Q 2 to 4 | 20 K, Q 4 to 6 | 20 K, Q 6 to 8 | 20 K, Q 8 to 10 | 300 K, Q 2 to 10 |
| --- | --- | --- | --- | --- | --- | --- |
| 0.0 to 1.0 | 7.2 | 76.1 | 253.3 | 258.9 | 458.7 | 651.9 |
| 1.0 to 2.0 | 20.3 | 286.3 | 612.9 | 1028.5 | 1503.4 | 1341.3 |
| 2.0 to 3.0 | 22.6 | 237.0 | 575.9 | 937.7 | 1328.2 | 1015.4 |
| 3.0 to 4.0 | 23.2 | 208.6 | 507.6 | 842.0 | 1186.5 | 770.5 |
| 4.0 to 5.0 | 24.3 | 189.7 | 453.7 | 758.1 | 1069.0 | 593.4 |
| 5.0 to 6.0 | 18.6 | 139.0 | 336.5 | 562.2 | 790.4 | 383.0 |
| 6.0 to 7.0 | 16.8 | 121.6 | 304.6 | 506.5 | 708.3 | 284.6 |
| 7.0 to 8.1 | 11.7 | 81.3 | 201.9 | 348.2 | 471.4 | 177.0 |
| 8.1 to 9.1 | 4.8 | 35.3 | 83.7 | 155.2 | 210.8 | 75.2 |
| 9.1 to 10.1 | 9.4 | 65.2 | 168.2 | 290.9 | 402.0 | 126.1 |
| 10.1 to 11.1 | 7.2 | 52.5 | 134.5 | 232.9 | 336.5 | 101.0 |
| 11.1 to 12.1 | 3.5 | 23.3 | 60.4 | 102.9 | 142.8 | 36.7 |
| 12.1 to 13.1 | 2.9 | 19.0 | 45.1 | 81.6 | 108.9 | 28.1 |
| 13.1 to 14.1 | 8.6 | 51.5 | 125.8 | 228.8 | 336.6 | 82.2 |
| 14.1 to 15.1 | 3.0 | 25.2 | 61.8 | 107.7 | 158.7 | 43.7 |
| 15.1 to 16.1 | 3.8 | 32.0 | 82.0 | 147.9 | 207.6 | 58.8 |
| 16.1 to 17.1 | 0.1 | 0.6 | 1.6 | 1.8 | 4.0 | 1.0 |
| 20.1 to 21.1 | 0.5 | 3.4 | 10.2 | 16.3 | 23.6 | 5.7 |
| 21.1 to 22.1 | 2.3 | 17.3 | 43.7 | 76.7 | 114.4 | 27.0 |
| 22.1 to 23.2 | 0.9 | 7.1 | 18.4 | 29.3 | 45.3 | 10.7 |
| 24.2 to 25.2 | 2.3 | 11.4 | 29.6 | 52.8 | 83.1 | 17.4 |
| 27.2 to 28.2 | 0.1 | 0.4 | 1.0 | 2.4 | 2.8 | 0.4 |
| 28.2 to 29.2 | 1.6 | 6.9 | 18.6 | 34.2 | 48.7 | 7.3 |
| 29.2 to 30.2 | 2.4 | 9.5 | 26.2 | 48.6 | 67.3 | 12.3 |
| 30.2 to 31.2 | 1.8 | 6.8 | 18.5 | 36.0 | 50.7 | 9.2 |
| 31.2 to 32.2 | 1.9 | 7.2 | 20.3 | 38.2 | 52.5 | 9.2 |
| 32.2 to 33.2 | 0.4 | 1.2 | 3.2 | 6.8 | 10.5 | 1.9 |
| 37.2 to 38.2 | 0.6 | 2.1 | 6.5 | 11.0 | 14.6 | 1.8 |
| 38.2 to 39.3 | 0.6 | 2.2 | 6.4 | 11.1 | 13.2 | 1.3 |

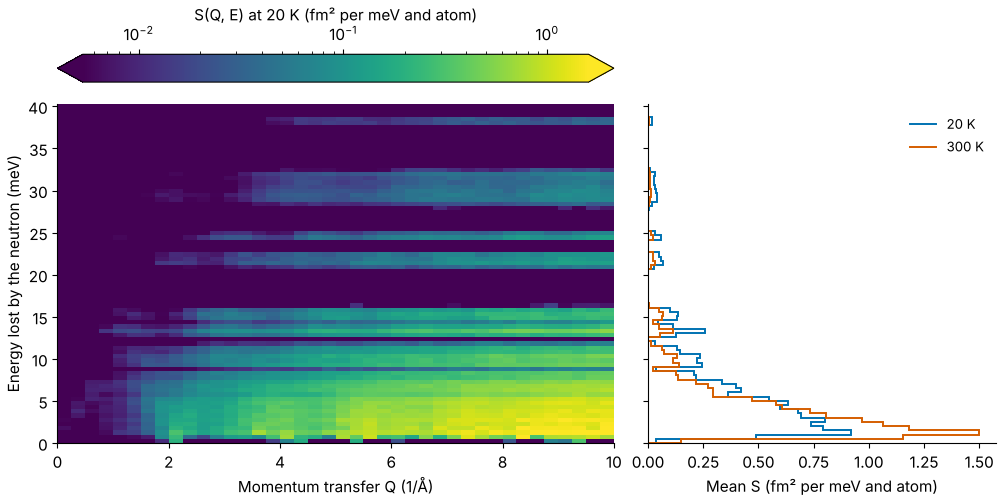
The coherent one-phonon scattering by a powder of S1 at 20 K (left, on a logarithmic scale), and its mean over Q from 2 to 10 1/Å at two temperatures (right). The speckle comes from sampling 100 vectors in each shell of Q.

These are the peaks of the mean spectrum at 20 K. A peak is a bin, 0.50 meV wide, that stands over three combined standard errors above the dip between it and any higher one. The search starts after the first bin that lies wholly above 0.1 THz, and at most the ten highest are listed.

| Energy (meV) | THz | S (fm² per meV and atom) | Standard error of S over ten batches of directions |
| --- | --- | --- | --- |
| 1.3 | 0.30 | 0.9215 | ±0.0375 |
| 4.8 | 1.16 | 0.6355 | ±0.0070 |
| 6.3 | 1.52 | 0.4209 | ±0.0046 |
| 9.3 | 2.25 | 0.2430 | ±0.0036 |
| 10.3 | 2.49 | 0.2349 | ±0.0032 |
| 13.3 | 3.22 | 0.2588 | ±0.0037 |
| 15.3 | 3.71 | 0.1361 | ±0.0023 |
| 21.4 | 5.17 | 0.0695 | ±0.0016 |
| 24.4 | 5.90 | 0.0592 | ±0.0010 |
| 29.4 | 7.12 | 0.0401 | ±0.0008 |

## Limits

As a test, six supercells were drawn from the harmonic phonons' own distribution of displacements, with zero-point motion. This is the rms force that the harmonic constants miss in them, as a share of the whole, at the first of 100, 300 and 600 K where it passes 40%. The test's supercell is smaller than the phonons', and has harmonic constants of its own. A large share need not shift an element's mean frequency much.

| T (K) | All atoms of S1 | Br | Rb | Sb |
| --- | --- | --- | --- | --- |
| 300 | 43% | 46% | 53% | 36% |

The bars cover the sampling alone. Incoherent scattering, absorption, scattering by several phonons and the modes' widths are left out, as is which Q and E an instrument can reach. In S1 43% of the rms force at 300 K isn't harmonic, so its values at that temperature and above are rough. No separate long-range electric term is added to the phonons, so the splitting of longitudinal from transverse optical modes is missing at Γ and rough near it.
